# Infrared spectrum and reflectivity: CsNa5O3, polymorph S1

The nominal charges in CsNa5O3 are Cs +1, Na +1 and O -2.

## The lines

A vibration absorbs infrared light if it moves charge. Its dipole p is the sum over the atoms of the Born charge times the mass-weighted eigenvector over the root of the mass. The modes are from r²SCAN+rVV10 and the Born charges from r²SCAN, both in our DFT code. A line's strength, averaged over directions, is 974.88 |p|² in km/mol of cells, with p in e/√amu. For the strongest, at 305 cm⁻¹ (Eu), that is 974.88 × 1.40271 = 1367.5 km/mol, or 683.7 for each of the cell's 2 formula units.

| cm⁻¹ | µm | Symmetry | Strength (km/mol per formula unit) | Share of all (%) | Share along x, y, z (%) | Kinetic energy and motion |
| --- | --- | --- | --- | --- | --- | --- |
| 37.3 | 267.9 | Eu (⊥ c) | 36.6 | 1.4 | 50 50 0 | Cs 53%, Na 35% |
| 81.3 | 123.0 | Eu (⊥ c) | 57.0 | 2.1 | 50 50 0 | Na 73%, O 26% |
| 82.8 | 120.8 | A2u (∥ c) | 5.76 | 0.2 | 0 0 100 | Cs 48%, Na 36%, O 16% |
| 129.4 | 77.3 | Eu (⊥ c) | 12.2 | 0.5 | 50 50 0 | Na 95% |
| 183.9 | 54.4 | A2u (∥ c) | 37.4 | 1.4 | 0 0 100 | Na 61%, O 33% |
| 233.6 | 42.8 | Eu (⊥ c) | 308 | 11.6 | 50 50 0 | O 57%, Na 43% |
| 255.9 | 39.1 | Eu (⊥ c) | 9.61 | 0.4 | 50 50 0 | Na 92% |
| 279.8 | 35.7 | Eu (⊥ c) | 423 | 15.9 | 50 50 0 | Na 68%, O 32%; stretches Na–O |
| 282.3 | 35.4 | A2u (∥ c) | 228 | 8.6 | 0 0 100 | O 52%, Na 48% |
| 305.3 | 32.8 | Eu (⊥ c) | 684 | 25.7 | 50 50 0 | O 75%, Na 25%; stretches Na–O |
| 315.9 | 31.7 | Eu (⊥ c) | 286 | 10.7 | 50 50 0 | O 70%, Na 30%; stretches Na–O |
| 323.0 | 31.0 | A2u (∥ c) | 484 | 18.2 | 0 0 100 | Na 60%, O 39%; stretches Na–O |
| 383.8 | 26.1 | A2u (∥ c) | 87.1 | 3.3 | 0 0 100 | O 72%, Na 27%; stretches Na–O |
| 431.1 | 23.2 | A2u (∥ c) | 5.28 | 0.2 | 0 0 100 | O 72%, Na 28%; stretches Na–O |

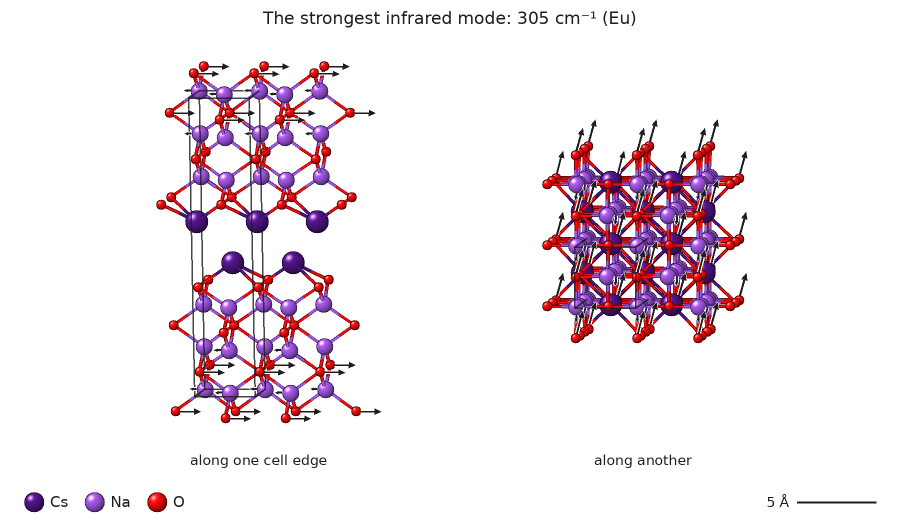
The strongest infrared mode of polymorph S1 of CsNa5O3, at 305 cm⁻¹ (Eu). Its kinetic energy and motion: O 75%, Na 25%; stretches Na–O. One of its partners is drawn. The arrows give the atoms' displacements, much enlarged and seen along two edges of the cell. Those under 15% of the largest are left out.

## The spectrum

A line's oscillator tensor is S(αβ) = 4π(e²/4πε₀) p(α) p(β)/V, with e²/4πε₀ = 14.400 eV Å and V = 287.16 Å³, times 521.47² to put it in cm⁻². With ε∞, from the permittivity's run, in the last row:

| cm⁻¹ | S xx | yy | zz | yz | xz | xy |
| --- | --- | --- | --- | --- | --- | --- |
| 37.3 | 6439 | 6439 | 0 | 0 | 0 | 0 |
| 81.3 | 10014 | 10014 | 0 | 0 | 0 | 0 |
| 82.8 | 0 | 0 | 2026 | 0 | 0 | 0 |
| 129.4 | 2146 | 2146 | 0 | 0 | 0 | 0 |
| 183.9 | 0 | 0 | 13141 | 0 | 0 | 0 |
| 233.6 | 54208 | 54208 | 0 | 0 | 0 | 0 |
| 255.9 | 1689 | 1689 | 0 | 0 | 0 | 0 |
| 279.8 | 74367 | 74367 | 0 | 0 | 0 | 0 |
| 282.3 | 0 | 0 | 80265 | 0 | 0 | 0 |
| 305.3 | 120181 | 120181 | 0 | 0 | 0 | 0 |
| 315.9 | 50309 | 50309 | 0 | 0 | 0 | 0 |
| 323.0 | 0 | 0 | 170304 | 0 | 0 | 0 |
| 383.8 | 0 | 0 | 30608 | 0 | 0 | 0 |
| 431.1 | 0 | 0 | 1855 | 0 | 0 | 0 |
| ε∞ | 3.216 | 3.216 | 3.104 | 0.000 | 0.000 | 0.000 |

Each line is a damped oscillator, which adds S/(ω₀² − ω² − iγω) to ε∞. A harmonic calculation gives no γ, so for drawing and tabulating the curves it is set to 3 cm⁻¹ plus 2% of ω₀, which is a setting and not a result. The peaks' heights rest on that, and their areas don't. With the complex index N = √ε, the reflectivity at normal incidence is |(N − 1)/(N + 1)|² and the absorption coefficient is 4πω Im N, with ω in cm⁻¹. Where a line is strong enough for its longitudinal frequency to lie well above it compared with the damping, the real part of the permittivity along its polarisation is negative over much of the range between the two, so light of that polarisation is strongly reflected there (a reststrahlen band), with a peak reflectivity that depends on the assumed damping.

| cm⁻¹ | ε xx (real, imaginary) | ε yy (real, imaginary) | ε zz (real, imaginary) | Reflectivity along x, y, z (%) | Mean absorption (cm⁻¹) |
| --- | --- | --- | --- | --- | --- |
| 5 | 13.34, 0.07 | 13.34, 0.07 | 6.65, 0.00 | 32.5 32.5 19.5 | 0.425 |
| 10 | 13.63, 0.16 | 13.63, 0.16 | 6.65, 0.01 | 32.9 32.9 19.5 | 1.86 |
| 15 | 14.19, 0.29 | 14.19, 0.29 | 6.67, 0.01 | 33.7 33.7 19.5 | 4.92 |
| 20 | 15.19, 0.52 | 15.19, 0.52 | 6.68, 0.01 | 35.0 35.0 19.5 | 11.4 |
| 25 | 17.08, 1.05 | 17.08, 1.05 | 6.70, 0.01 | 37.3 37.3 19.6 | 26.9 |
| 30 | 21.33, 2.89 | 21.33, 2.89 | 6.73, 0.02 | 41.7 41.7 19.7 | 78.8 |
| 35 | 32.85, 18.65 | 32.85, 18.65 | 6.76, 0.02 | 53.1 53.1 19.8 | 461 |
| 40 | -11.21, 14.88 | -11.21, 14.88 | 6.80, 0.03 | 67.2 67.2 19.9 | 1295 |
| 45 | -0.11, 2.66 | -0.11, 2.66 | 6.86, 0.03 | 23.6 23.6 20.0 | 445 |
| 50 | 4.03, 1.12 | 4.03, 1.12 | 6.92, 0.04 | 12.2 12.2 20.2 | 117 |
| 55 | 6.19, 0.72 | 6.19, 0.72 | 7.01, 0.06 | 18.4 18.4 20.4 | 68.7 |
| 60 | 7.74, 0.63 | 7.74, 0.63 | 7.13, 0.08 | 22.3 22.3 20.7 | 60.5 |
| 65 | 9.25, 0.75 | 9.25, 0.75 | 7.30, 0.11 | 25.6 25.6 21.1 | 72.9 |
| 70 | 11.25, 1.25 | 11.25, 1.25 | 7.58, 0.20 | 29.4 29.4 21.8 | 119 |
| 75 | 15.00, 3.32 | 15.00, 3.32 | 8.13, 0.46 | 35.5 35.5 23.2 | 294 |
| 80 | 17.90, 20.54 | 17.90, 20.54 | 9.31, 2.21 | 49.7 49.7 26.5 | 1570 |
| 85 | -5.06, 7.52 | -5.06, 7.52 | 4.13, 2.77 | 56.1 56.1 16.7 | 2124 |
| 90 | 0.48, 1.85 | 0.48, 1.85 | 5.27, 0.53 | 14.2 14.2 15.6 | 682 |
| 95 | 2.91, 0.84 | 2.91, 0.84 | 5.89, 0.23 | 7.8 7.8 17.4 | 213 |
| 100 | 4.23, 0.51 | 4.23, 0.51 | 6.22, 0.14 | 12.1 12.1 18.3 | 116 |
| 105 | 5.09, 0.37 | 5.09, 0.37 | 6.43, 0.11 | 15.0 15.0 18.9 | 82.4 |
| 110 | 5.75, 0.32 | 5.75, 0.32 | 6.60, 0.10 | 17.0 17.0 19.3 | 69.8 |
| 115 | 6.33, 0.32 | 6.33, 0.32 | 6.74, 0.09 | 18.6 18.6 19.7 | 70.1 |
| 120 | 6.95, 0.43 | 6.95, 0.43 | 6.88, 0.09 | 20.3 20.3 20.1 | 90.8 |
| 125 | 7.80, 1.03 | 7.80, 1.03 | 7.01, 0.10 | 22.6 22.6 20.4 | 203 |
| 130 | 6.09, 2.99 | 6.09, 2.99 | 7.15, 0.10 | 21.1 21.1 20.8 | 652 |
| 135 | 5.81, 0.75 | 5.81, 0.75 | 7.30, 0.12 | 17.3 17.3 21.1 | 187 |
| 140 | 6.51, 0.35 | 6.51, 0.35 | 7.46, 0.13 | 19.1 19.1 21.5 | 95.0 |
| 145 | 6.97, 0.26 | 6.97, 0.26 | 7.65, 0.15 | 20.3 20.3 22.0 | 75.6 |
| 150 | 7.33, 0.23 | 7.33, 0.23 | 7.87, 0.18 | 21.2 21.2 22.5 | 72.5 |
| 155 | 7.65, 0.22 | 7.65, 0.22 | 8.14, 0.22 | 22.0 22.0 23.1 | 76.3 |
| 160 | 7.96, 0.22 | 7.96, 0.22 | 8.48, 0.29 | 22.7 22.7 23.9 | 86.0 |
| 165 | 8.27, 0.23 | 8.27, 0.23 | 8.95, 0.42 | 23.4 23.4 24.9 | 104 |
| 170 | 8.59, 0.25 | 8.59, 0.25 | 9.66, 0.69 | 24.1 24.1 26.4 | 139 |
| 175 | 8.94, 0.27 | 8.94, 0.27 | 10.87, 1.44 | 24.9 24.9 28.8 | 227 |
| 180 | 9.31, 0.31 | 9.31, 0.31 | 12.76, 4.69 | 25.7 25.7 33.6 | 563 |
| 185 | 9.73, 0.35 | 9.73, 0.35 | 4.34, 9.72 | 26.5 26.5 36.0 | 1463 |
| 190 | 10.21, 0.41 | 10.21, 0.41 | 3.26, 2.59 | 27.4 27.4 14.5 | 636 |
| 195 | 10.77, 0.49 | 10.77, 0.49 | 4.97, 1.04 | 28.4 28.4 15.1 | 310 |
| 200 | 11.44, 0.60 | 11.44, 0.60 | 5.98, 0.61 | 29.6 29.6 17.7 | 253 |
| 205 | 12.28, 0.77 | 12.28, 0.77 | 6.65, 0.45 | 31.0 31.0 19.5 | 263 |
| 210 | 13.38, 1.04 | 13.38, 1.04 | 7.18, 0.39 | 32.6 32.6 20.9 | 314 |
| 215 | 14.90, 1.53 | 14.90, 1.53 | 7.64, 0.36 | 34.8 34.8 22.0 | 416 |
| 220 | 17.19, 2.58 | 17.19, 2.58 | 8.08, 0.37 | 37.7 37.7 23.0 | 631 |
| 225 | 20.97, 5.45 | 20.97, 5.45 | 8.53, 0.39 | 42.1 42.1 24.0 | 1175 |
| 230 | 25.24, 16.73 | 25.24, 16.73 | 9.00, 0.43 | 49.6 49.6 25.0 | 3127 |
| 235 | 0.75, 27.05 | 0.75, 27.05 | 9.52, 0.48 | 58.0 58.0 26.1 | 7217 |
| 240 | -1.88, 8.60 | -1.88, 8.60 | 10.11, 0.56 | 45.0 45.0 27.2 | 4735 |
| 245 | 3.16, 3.94 | 3.16, 3.94 | 10.80, 0.68 | 19.8 19.8 28.5 | 2102 |
| 250 | 6.69, 2.84 | 6.69, 2.84 | 11.65, 0.85 | 22.0 22.0 30.0 | 1254 |
| 255 | 9.20, 3.08 | 9.20, 3.08 | 12.71, 1.11 | 27.0 27.0 31.7 | 1235 |
| 260 | 11.34, 2.97 | 11.34, 2.97 | 14.12, 1.54 | 30.4 30.4 33.8 | 1175 |
| 265 | 14.66, 3.69 | 14.66, 3.69 | 16.11, 2.34 | 35.2 35.2 36.4 | 1385 |
| 270 | 19.18, 6.33 | 19.18, 6.33 | 19.13, 4.11 | 41.0 41.0 40.1 | 2143 |
| 275 | 24.64, 15.48 | 24.64, 15.48 | 23.82, 9.20 | 48.8 48.8 45.5 | 4507 |
| 280 | 9.02, 32.67 | 9.02, 32.67 | 23.46, 26.60 | 58.0 58.0 54.1 | 11146 |
| 285 | -1.82, 14.97 | -1.82, 14.97 | -4.10, 24.28 | 51.5 51.5 60.0 | 11465 |
| 290 | 5.59, 8.83 | 5.59, 8.83 | -2.15, 8.95 | 33.8 33.8 46.2 | 6682 |
| 295 | 13.56, 10.34 | 13.56, 10.34 | 3.21, 4.97 | 39.5 39.5 23.6 | 4704 |
| 300 | 21.84, 21.39 | 21.84, 21.39 | 7.53, 4.15 | 51.0 51.0 25.7 | 6169 |
| 305 | 5.56, 46.73 | 5.56, 46.73 | 11.82, 4.81 | 64.8 64.8 32.5 | 12515 |
| 310 | -15.26, 27.94 | -15.26, 27.94 | 17.12, 7.40 | 70.2 70.2 39.8 | 13737 |
| 315 | -14.74, 24.75 | -14.74, 24.75 | 24.44, 15.23 | 69.8 69.8 48.6 | 14263 |
| 320 | -21.42, 13.75 | -21.42, 13.75 | 25.49, 40.75 | 80.6 80.6 60.4 | 17480 |
| 325 | -16.71, 6.04 | -16.71, 6.04 | -19.46, 47.21 | 85.6 85.6 73.5 | 19388 |
| 330 | -12.75, 3.36 | -12.75, 3.36 | -24.36, 17.59 | 87.6 87.6 80.4 | 17165 |
| 335 | -10.07, 2.17 | -10.07, 2.17 | -17.18, 7.73 | 88.6 88.6 83.2 | 14914 |
| 340 | -8.18, 1.54 | -8.18, 1.54 | -12.27, 4.27 | 89.1 89.1 84.2 | 13242 |
| 345 | -6.76, 1.15 | -6.76, 1.15 | -9.03, 2.74 | 89.4 89.4 84.1 | 11937 |
| 350 | -5.67, 0.90 | -5.67, 0.90 | -6.75, 1.97 | 89.4 89.4 82.9 | 10852 |
| 355 | -4.79, 0.73 | -4.79, 0.73 | -5.01, 1.55 | 89.3 89.3 80.2 | 9895 |
| 360 | -4.07, 0.60 | -4.07, 0.60 | -3.58, 1.35 | 89.0 89.0 74.6 | 9002 |
| 365 | -3.46, 0.50 | -3.46, 0.50 | -2.29, 1.35 | 88.7 88.7 62.1 | 8111 |
| 370 | -2.95, 0.43 | -2.95, 0.43 | -1.00, 1.61 | 88.2 88.2 36.7 | 7202 |
| 375 | -2.51, 0.37 | -2.51, 0.37 | 0.42, 2.54 | 87.6 87.6 18.8 | 6621 |
| 380 | -2.12, 0.32 | -2.12, 0.32 | 1.14, 5.42 | 86.8 86.8 28.3 | 7009 |
| 385 | -1.78, 0.29 | -1.78, 0.29 | -3.56, 7.49 | 85.9 85.9 50.2 | 8244 |
| 390 | -1.48, 0.25 | -1.48, 0.25 | -5.26, 3.51 | 84.7 84.7 66.8 | 7921 |
| 395 | -1.21, 0.23 | -1.21, 0.23 | -4.13, 1.68 | 83.2 83.2 74.2 | 7087 |
| 400 | -0.97, 0.20 | -0.97, 0.20 | -3.15, 1.00 | 81.2 81.2 77.2 | 6331 |
| 405 | -0.75, 0.19 | -0.75, 0.19 | -2.44, 0.69 | 78.7 78.7 78.0 | 5637 |
| 410 | -0.55, 0.17 | -0.55, 0.17 | -1.89, 0.52 | 75.2 75.2 77.3 | 4964 |
| 415 | -0.37, 0.15 | -0.37, 0.15 | -1.44, 0.43 | 70.1 70.1 74.9 | 4272 |
| 420 | -0.21, 0.14 | -0.21, 0.14 | -1.06, 0.40 | 61.8 61.8 69.5 | 3519 |
| 425 | -0.05, 0.13 | -0.05, 0.13 | -0.73, 0.45 | 46.4 46.4 57.4 | 2694 |
| 430 | 0.09, 0.12 | 0.09, 0.12 | -0.60, 0.59 | 25.1 25.1 45.1 | 2155 |
| 435 | 0.22, 0.11 | 0.22, 0.11 | -0.61, 0.46 | 12.8 12.8 52.4 | 1935 |
| 440 | 0.34, 0.10 | 0.34, 0.10 | -0.42, 0.29 | 7.0 7.0 55.9 | 1576 |
| 445 | 0.45, 0.10 | 0.45, 0.10 | -0.20, 0.22 | 3.9 3.9 50.2 | 1199 |
| 450 | 0.56, 0.09 | 0.56, 0.09 | -0.02, 0.18 | 2.2 2.2 35.4 | 819 |
| 455 | 0.66, 0.08 | 0.66, 0.08 | 0.14, 0.15 | 1.2 1.2 18.2 | 544 |
| 460 | 0.75, 0.08 | 0.75, 0.08 | 0.29, 0.13 | 0.6 0.6 9.1 | 411 |
| 465 | 0.84, 0.07 | 0.84, 0.07 | 0.41, 0.12 | 0.2 0.2 4.8 | 338 |
| 470 | 0.92, 0.07 | 0.92, 0.07 | 0.53, 0.11 | 0.1 0.1 2.5 | 290 |
| 475 | 0.99, 0.07 | 0.99, 0.07 | 0.64, 0.10 | 0.0 0.0 1.3 | 255 |
| 480 | 1.07, 0.06 | 1.07, 0.06 | 0.74, 0.09 | 0.0 0.0 0.6 | 228 |
| 485 | 1.14, 0.06 | 1.14, 0.06 | 0.83, 0.09 | 0.1 0.1 0.3 | 206 |
| 490 | 1.20, 0.06 | 1.20, 0.06 | 0.92, 0.08 | 0.2 0.2 0.1 | 188 |
| 495 | 1.26, 0.05 | 1.26, 0.05 | 1.00, 0.07 | 0.4 0.4 0.0 | 173 |
| 500 | 1.32, 0.05 | 1.32, 0.05 | 1.07, 0.07 | 0.5 0.5 0.1 | 160 |
| 505 | 1.38, 0.05 | 1.38, 0.05 | 1.14, 0.06 | 0.6 0.6 0.1 | 149 |
| 510 | 1.43, 0.05 | 1.43, 0.05 | 1.21, 0.06 | 0.8 0.8 0.2 | 139 |
| 515 | 1.48, 0.04 | 1.48, 0.04 | 1.27, 0.06 | 1.0 1.0 0.4 | 131 |
| 520 | 1.53, 0.04 | 1.53, 0.04 | 1.33, 0.05 | 1.1 1.1 0.5 | 123 |

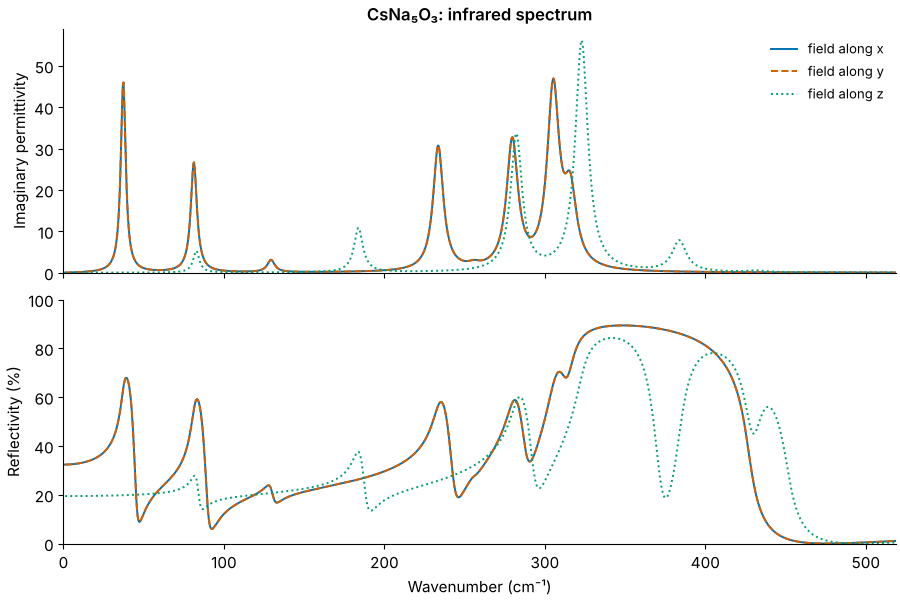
The imaginary permittivity (top) and the reflectivity at normal incidence (bottom) of polymorph S1 of CsNa5O3, for light polarised along each Cartesian axis. Each line has an assumed width of 3 cm⁻¹ plus 2% of its frequency.

Without damping, the widest bands of negative permittivity are 316–427 cm⁻¹ along x and y; 323–372 cm⁻¹ along z.

## Error bars

The whole strength is 2665 ± 154 km/mol per formula unit. Worked out again, it changes by 153.8 with the Born charges raised by the program's estimate of their error. With the field's response in HSE06 instead it is 2715 km/mol per formula unit, which the error bar leaves out.

The error bars are numerical, and rounded up. They leave out the functional's own error, which is usually the larger, and all effects of temperature.

## Limits

Widths are assumed. Overtones, combinations, free carriers and the shifts that a powder's grains cause are left out.
